# The statistical mechanics of YScAl16Hg2O28

The nominal charges in YScAl16Hg2O28 are Y +3, Sc +3, Al +3, Hg +1 and O -2. This works out the orderings within each of its polymorphs, which polymorph is lowest at each temperature, and whether it would split into other compounds. These energies come from a learned interatomic potential, not from DFT, and are for static structures at zero pressure. Heights are in meV per atom above the lowest state that the search found. A structure is given by its space group, its conventional cell in Å and degrees, and one atom of each site, with its Wyckoff position and fractional coordinates. Wave vectors and meshes refer to the primitive cell that was calculated, which isn't always the one printed. An atom's neighbours are those within 1.2 times the distance of its nearest, with each distance scaled by the two atoms' covalent radii, and any within the sum of those radii.

## Exchanges

The energy in eV to exchange two atoms and relax, from the cheapest to the dearest exchange tried:
In S1, in a cell of 48 atoms: Al with Sc, 0.51 to 1.65; Al with Y, 2.32 to 4.94; Al with Hg, 2.58 to 5.43; Sc with Y, 0.83; Sc with Hg, 1.53 to 1.58; Y with Hg, 1.74 to 2.36.
In S2, in a cell of 48 atoms: Al with Sc, 0.31 to 1.63; Al with Y, 2.07 to 3.93; Al with Hg, 1.97 to 5.03; Sc with Y, 0.95; Sc with Hg, 1.41 to 1.88; Y with Hg, 2.10 to 2.14.
In S4, in a cell of 48 atoms: Al with Sc, 1.48 to 2.08; Al with Y, 2.65 to 5.47; Al with Hg, 2.25 to 7.56; Sc with Y, 0.59; Sc with Hg, 0.43 to 0.73; Y with Hg, 0.22 to 0.46.
In S3967, in a cell of 48 atoms: Al with Sc, -1.16 to 0.76; Al with Y, -1.26 to 0.70; Al with Hg, -2.62 to 5.25; Sc with Y, -1.05; Sc with Hg, -1.18 to 0.10; Y with Hg, -1.01 to -0.03.

## Framework F1

Framework F1 was taken from state S1. In its cell of 48 atoms, Al, Sc and Y share sites, which gives 306 arrangements. With the shared sites taken as alike it has space group P1, and 1 symmetry operations map the cell on itself. Symmetry leaves 306 distinct ones, and all were relaxed. In 50 the atoms left the framework as they relaxed.

At 300 K, kT = 0.02585 eV. For F1, the 10 largest terms g exp(−ΔE/kT), with ΔE in eV for the cell of 48 atoms above its lowest ordering, and g the number of arrangements that an ordering stands for:
1 × exp(−0.0000/0.02585) = 1
1 × exp(−0.1651/0.02585) = 0.001683
1 × exp(−0.3120/0.02585) = 5.747e-06
1 × exp(−0.5098/0.02585) = 2.732e-09
1 × exp(−0.5981/0.02585) = 8.968e-11
1 × exp(−0.6774/0.02585) = 4.167e-12
1 × exp(−0.8314/0.02585) = 1.079e-14
1 × exp(−0.8321/0.02585) = 1.051e-14
1 × exp(−0.9505/0.02585) = 1.077e-16
1 × exp(−0.9717/0.02585) = 4.751e-17
The other 296 orderings add 0.
Z = 1.002, so F = −kT ln Z = 0.0000 eV for the cell, or 0.00 meV/atom. The mean ΔE is 0.0003 eV, so S = ln Z + ⟨ΔE⟩/kT = 0.002 + 0.011 = 0.012 k for the cell, against ln 306 = 5.724 k for a random arrangement.

The lowest ordering of F1:
P1; a 7.254, b 7.412, c 9.758, α 79.8, β 89.1, γ 82.4
Y 0.871 0.152 0.501
Sc 0.927 0.666 0.537
Al 0.814 0.946 0.228
Al 0.460 0.117 0.020
Al 0.948 0.655 0.827
Al 0.330 0.542 0.777
Al 0.589 0.737 0.049
Al 0.188 0.855 0.049
Al 0.697 0.408 0.786
Al 0.087 0.282 0.809
Al 0.320 0.475 0.052
Al 0.951 0.559 0.228
Al 0.459 0.206 0.620
Al 0.820 0.035 0.819
Al 0.121 0.180 0.218
Al 0.734 0.339 0.061
Al 0.203 0.928 0.771
Al 0.575 0.801 0.774
Hg 0.330 0.855 0.404
Hg 0.480 0.533 0.390
O 0.504 0.297 0.120
O 0.825 0.896 0.410
O 0.767 0.802 0.905
O 0.985 0.887 0.694
O 0.619 0.924 0.136
O 0.105 0.525 0.705
O 0.162 0.682 0.918
O 0.258 0.042 0.123
O 0.372 0.669 0.123
O 0.534 0.562 0.899
O 0.563 0.251 0.454
O 0.416 0.921 0.914
O 0.748 0.640 0.695
O 0.897 0.421 0.912
O 0.999 0.790 0.174
O 0.918 0.487 0.408
O 0.284 0.329 0.914
O 0.493 0.405 0.686
O 0.134 0.415 0.169
O 0.873 0.258 0.705
O 0.673 0.190 0.920
O 0.746 0.543 0.139
O 0.145 0.103 0.396
O 0.053 0.035 0.902
O 0.240 0.157 0.684
O 0.880 0.170 0.184
O 0.364 0.776 0.691
O 0.633 0.023 0.689
Y has 7 O at 2.24–2.64 Å; Sc has 4 O at 1.98–2.13 Å; Al has 4 to 6 O at 1.71–2.15 Å (uncounted ones from 2.16); Hg has 1 O at 2.08–2.11 Å.
Volume 10.66 Å³/atom. Energy 0.0 meV/atom.

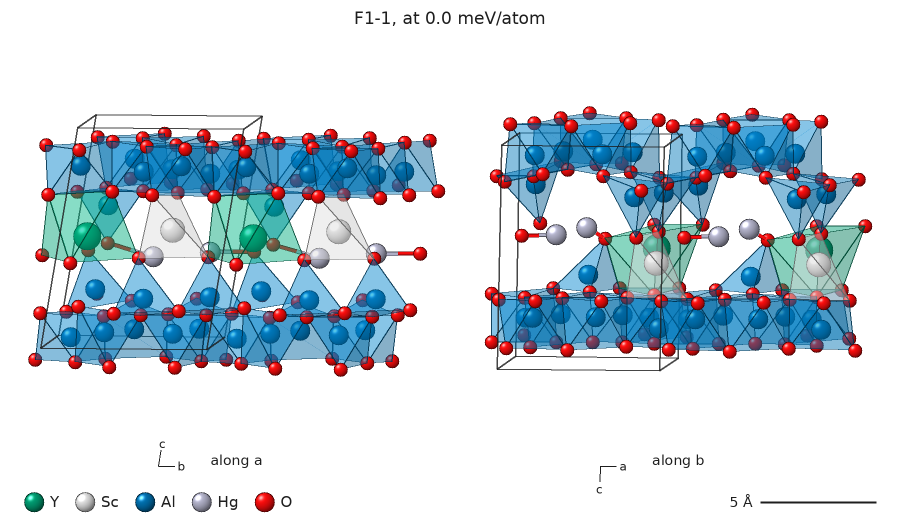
F1-1, at 0.0 meV/atom, seen along a (left) and along b (right), with its conventional cell outlined. Polyhedra are drawn round Y, Sc and Al.

The special quasirandom structure of F1, relaxed:
P1; a 7.246, b 7.622, c 9.706, α 79.5, β 86.5, γ 80.8
Y 0.745 0.346 0.068
Sc 0.293 0.490 0.047
Al 0.802 0.939 0.253
Al 0.447 0.129 0.014
Al 0.949 0.659 0.807
Al 0.330 0.547 0.759
Al 0.577 0.768 0.062
Al 0.177 0.884 0.054
Al 0.704 0.404 0.768
Al 0.094 0.283 0.780
Al 0.870 0.075 0.529
Al 0.936 0.579 0.240
Al 0.488 0.197 0.616
Al 0.820 0.030 0.817
Al 0.918 0.662 0.538
Al 0.105 0.173 0.250
Al 0.202 0.927 0.762
Al 0.578 0.792 0.777
Hg 0.318 0.828 0.418
Hg 0.539 0.525 0.402
O 0.472 0.290 0.128
O 0.835 0.881 0.439
O 0.766 0.794 0.905
O 0.984 0.898 0.686
O 0.613 0.946 0.145
O 0.108 0.547 0.666
O 0.157 0.688 0.889
O 0.241 0.060 0.128
O 0.354 0.697 0.123
O 0.534 0.555 0.885
O 0.640 0.228 0.463
O 0.418 0.926 0.920
O 0.756 0.642 0.683
O 0.911 0.424 0.876
O 0.990 0.797 0.175
O 0.904 0.530 0.417
O 0.278 0.330 0.888
O 0.501 0.406 0.668
O 0.082 0.406 0.179
O 0.881 0.239 0.686
O 0.663 0.189 0.905
O 0.721 0.584 0.165
O 0.107 0.084 0.429
O 0.051 0.034 0.898
O 0.262 0.147 0.677
O 0.880 0.142 0.216
O 0.375 0.779 0.684
O 0.644 0.007 0.690
Y has 5 O at 2.08–2.31 Å; Sc has 6 O at 1.92–2.33 Å; Al has 4 to 6 O at 1.70–2.24 Å (uncounted ones from 2.14); Hg has 2 or 4 O at 2.25–2.66 Å.
Volume 10.83 Å³/atom. Energy +85.7 meV/atom.

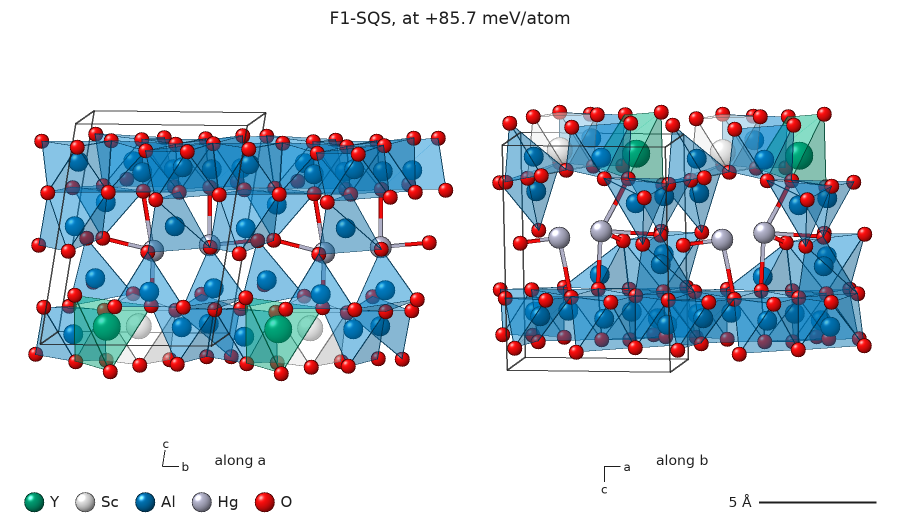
F1-SQS, at +85.7 meV/atom, seen along a (left) and along b (right), with its conventional cell outlined. Polyhedra are drawn round Y, Sc and Al.

## Framework F2

Framework F2 was taken from state S2. In its cell of 48 atoms, Al, Sc and Y share sites, which gives 306 arrangements. With the shared sites taken as alike it has space group P1, and 1 symmetry operations map the cell on itself. Symmetry leaves 306 distinct ones, and all were relaxed. In 114 the atoms left the framework as they relaxed.

At 300 K, kT = 0.02585 eV. For F2, the 10 largest terms g exp(−ΔE/kT), with ΔE in eV for the cell of 48 atoms above its lowest ordering, and g the number of arrangements that an ordering stands for:
1 × exp(−0.0000/0.02585) = 1
1 × exp(−0.0753/0.02585) = 0.0544
1 × exp(−0.3094/0.02585) = 6.353e-06
1 × exp(−0.5875/0.02585) = 1.352e-10
1 × exp(−0.7725/0.02585) = 1.055e-13
1 × exp(−0.9064/0.02585) = 5.924e-16
1 × exp(−0.9190/0.02585) = 3.642e-16
1 × exp(−0.9551/0.02585) = 9.015e-17
1 × exp(−0.9724/0.02585) = 4.612e-17
1 × exp(−1.1577/0.02585) = 3.559e-20
The other 296 orderings add 0.
Z = 1.054, so F = −kT ln Z = -0.0014 eV for the cell, or -0.03 meV/atom. The mean ΔE is 0.0039 eV, so S = ln Z + ⟨ΔE⟩/kT = 0.053 + 0.150 = 0.203 k for the cell, against ln 306 = 5.724 k for a random arrangement.

At 900 K, kT = 0.07756 eV. For F2, the 10 largest terms g exp(−ΔE/kT), with ΔE in eV for the cell of 48 atoms above its lowest ordering, and g the number of arrangements that an ordering stands for:
1 × exp(−0.0000/0.07756) = 1
1 × exp(−0.0753/0.07756) = 0.3789
1 × exp(−0.3094/0.07756) = 0.01852
1 × exp(−0.5875/0.07756) = 0.0005132
1 × exp(−0.7725/0.07756) = 4.725e-05
1 × exp(−0.9064/0.07756) = 8.399e-06
1 × exp(−0.9190/0.07756) = 7.141e-06
1 × exp(−0.9551/0.07756) = 4.484e-06
1 × exp(−0.9724/0.07756) = 3.586e-06
1 × exp(−1.1577/0.07756) = 3.289e-07
The other 296 orderings add 6.888e-07.
Z = 1.398, so F = −kT ln Z = -0.0260 eV for the cell, or -0.54 meV/atom. The mean ΔE is 0.0248 eV, so S = ln Z + ⟨ΔE⟩/kT = 0.335 + 0.319 = 0.654 k for the cell, against ln 306 = 5.724 k for a random arrangement.

For F2 against temperature: the mean energy and the free energy of the arrangements (meV/atom above the lowest state, without vibrations), their entropy and heat capacity (k per atom), the lowest ordering's share, and the Warren–Cowley parameters of nearest shared sites (Al-Sc, Al-Y, Sc-Y), which are negative where unlike neighbours are commoner than by chance. Where the atoms' sizes differ much, that shell can miss the longer bonds, and since the parameters are normalised by the overall composition they can then pass their usual bounds. An ordering's symmetry copies count as arrangements here. A random arrangement's entropy is 0.119 k per atom.
100 K: E +1.9, F +1.9, S 0.000, C 0.000, lowest 100%, α 0.69 1.00 1.00
200 K: E +1.9, F +1.9, S 0.001, C 0.005, lowest 99%, α 0.70 1.00 1.00
300 K: E +2.0, F +1.8, S 0.004, C 0.009, lowest 95%, α 0.71 1.00 1.00
450 K: E +2.1, F +1.8, S 0.008, C 0.009, lowest 87%, α 0.73 1.00 1.00
600 K: E +2.2, F +1.6, S 0.010, C 0.008, lowest 81%, α 0.75 1.00 1.00
750 K: E +2.3, F +1.5, S 0.012, C 0.008, lowest 76%, α 0.76 1.00 1.00
900 K: E +2.4, F +1.3, S 0.014, C 0.008, lowest 72%, α 0.77 1.00 1.00
1050 K: E +2.5, F +1.1, S 0.015, C 0.009, lowest 68%, α 0.78 1.00 1.00
1200 K: E +2.6, F +0.9, S 0.016, C 0.010, lowest 65%, α 0.78 1.00 1.00
1500 K: E +2.9, F +0.5, S 0.019, C 0.012, lowest 60%, α 0.77 1.00 1.00
1800 K: E +3.3, F 0.0, S 0.021, C 0.016, lowest 56%, α 0.75 1.00 1.00

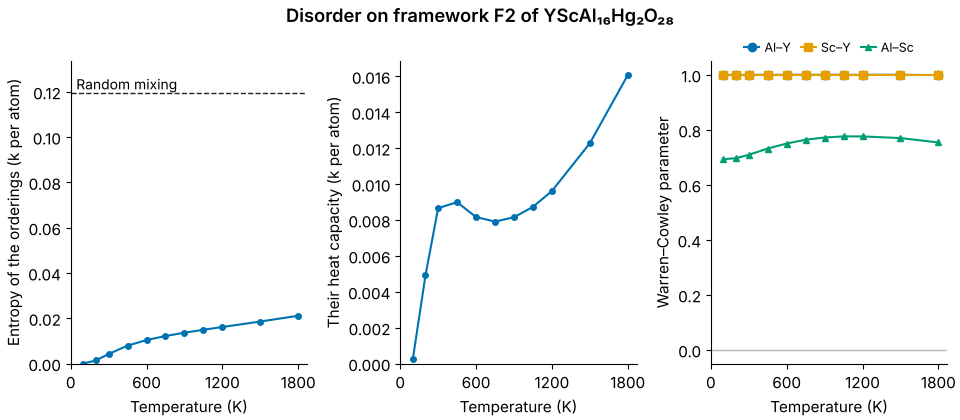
The orderings of framework F2 in equilibrium, without vibrations. Their entropy is 0.004 k per atom at 300 K and 0.014 at 900 K, against 0.119 for random mixing. A negative Warren–Cowley parameter means that unlike neighbours are commoner than by chance.

The lowest ordering of F2:
P1; a 7.191, b 7.403, c 9.610, α 96.9, β 96.5, γ 97.4
Y 0.092 0.189 0.506
Sc 0.108 0.691 0.455
Al 0.146 0.962 0.772
Al 0.535 0.123 0.982
Al 0.074 0.645 0.165
Al 0.699 0.524 0.232
Al 0.400 0.745 0.954
Al 0.800 0.859 0.946
Al 0.336 0.398 0.224
Al 0.941 0.273 0.187
Al 0.670 0.484 0.948
Al 0.013 0.573 0.765
Al 0.592 0.190 0.422
Al 0.213 0.027 0.194
Al 0.827 0.195 0.765
Al 0.249 0.343 0.939
Al 0.823 0.923 0.226
Al 0.460 0.786 0.236
Hg 0.582 0.865 0.598
Hg 0.477 0.527 0.608
O 0.472 0.308 0.880
O 0.127 0.922 0.589
O 0.253 0.801 0.099
O 0.056 0.870 0.298
O 0.355 0.938 0.868
O 0.940 0.512 0.290
O 0.851 0.675 0.069
O 0.716 0.049 0.866
O 0.599 0.679 0.873
O 0.482 0.557 0.111
O 0.413 0.249 0.547
O 0.603 0.920 0.086
O 0.292 0.626 0.313
O 0.114 0.415 0.086
O 0.966 0.800 0.817
O 0.051 0.502 0.590
O 0.725 0.323 0.085
O 0.559 0.387 0.331
O 0.827 0.428 0.817
O 0.167 0.244 0.297
O 0.339 0.188 0.086
O 0.226 0.555 0.866
O 0.759 0.134 0.581
O 0.961 0.033 0.094
O 0.817 0.147 0.325
O 0.079 0.185 0.801
O 0.691 0.759 0.314
O 0.429 0.004 0.322
Y has 6 O at 2.21–2.57 Å; Sc has 5 O at 1.99–2.16 Å; Al has 4 to 6 O at 1.71–2.13 Å; Hg has 1 O at 2.06–2.26 Å.
Volume 10.40 Å³/atom. Energy +1.9 meV/atom.

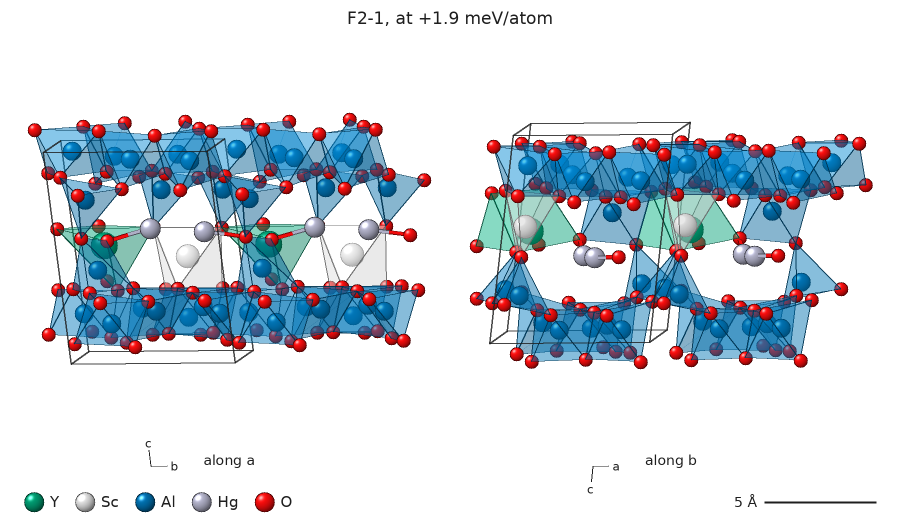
F2-1, at +1.9 meV/atom, seen along a (left) and along b (right), with its conventional cell outlined. Polyhedra are drawn round Y, Sc and Al.

The special quasirandom structure of F2, relaxed:
P1; a 7.353, b 7.374, c 9.717, α 90.9, β 100.2, γ 98.5
Y 0.396 0.745 0.937
Sc 0.864 0.904 0.927
Al 0.160 0.016 0.724
Al 0.538 0.147 0.987
Al 0.089 0.642 0.175
Al 0.711 0.519 0.237
Al 0.353 0.399 0.238
Al 0.960 0.278 0.197
Al 0.107 0.085 0.447
Al 0.698 0.497 0.938
Al 0.992 0.588 0.734
Al 0.649 0.154 0.406
Al 0.232 0.028 0.198
Al 0.090 0.681 0.442
Al 0.810 0.208 0.752
Al 0.227 0.327 0.943
Al 0.830 0.905 0.214
Al 0.473 0.781 0.246
Hg 0.557 0.798 0.602
Hg 0.369 0.471 0.622
O 0.468 0.358 0.897
O 0.143 0.891 0.554
O 0.249 0.814 0.111
O 0.068 0.862 0.305
O 0.352 0.002 0.856
O 0.956 0.505 0.296
O 0.863 0.685 0.080
O 0.701 0.093 0.874
O 0.644 0.706 0.863
O 0.485 0.568 0.137
O 0.202 0.211 0.606
O 0.608 0.941 0.104
O 0.296 0.618 0.327
O 0.125 0.421 0.100
O 0.995 0.819 0.777
O 0.016 0.537 0.567
O 0.737 0.335 0.094
O 0.583 0.363 0.341
O 0.810 0.439 0.793
O 0.197 0.224 0.315
O 0.346 0.198 0.094
O 0.183 0.526 0.847
O 0.707 0.105 0.585
O 0.979 0.056 0.112
O 0.863 0.120 0.342
O 0.043 0.164 0.829
O 0.713 0.747 0.322
O 0.450 0.993 0.331
Y has 6 O at 2.11–2.40 Å; Sc has 5 O at 1.99–2.21 Å; Al has 4 to 6 O at 1.70–2.13 Å (uncounted ones from 2.13); Hg has 1 or 2 O at 2.10–2.62 Å (uncounted ones from 2.67).
Volume 10.67 Å³/atom. Energy +77.6 meV/atom.

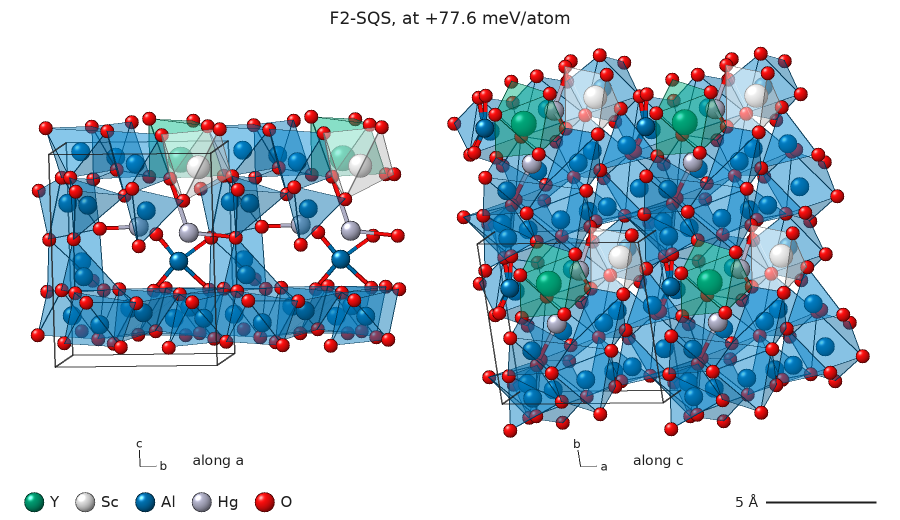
F2-SQS, at +77.6 meV/atom, seen along a (left) and along c (right), with its conventional cell outlined. Polyhedra are drawn round Y, Sc and Al where four to nine neighbours enclose it.

## Framework F3

Framework F3 was taken from state S4. In its cell of 48 atoms, Sc, Y and Hg share sites, which gives 12 arrangements. With the shared sites taken as alike it has space group P1, and 1 symmetry operations map the cell on itself. Symmetry leaves 12 distinct ones, and all were relaxed. In 6 the atoms left the framework as they relaxed.

At 300 K, kT = 0.02585 eV. For F3, the 10 largest terms g exp(−ΔE/kT), with ΔE in eV for the cell of 48 atoms above its lowest ordering, and g the number of arrangements that an ordering stands for:
1 × exp(−0.0000/0.02585) = 1
1 × exp(−0.1975/0.02585) = 0.0004806
1 × exp(−0.2249/0.02585) = 0.0001665
1 × exp(−0.3559/0.02585) = 1.049e-06
1 × exp(−0.4274/0.02585) = 6.609e-08
1 × exp(−0.4644/0.02585) = 1.579e-08
1 × exp(−0.5900/0.02585) = 1.227e-10
1 × exp(−0.6050/0.02585) = 6.864e-11
1 × exp(−0.7031/0.02585) = 1.543e-12
1 × exp(−0.7283/0.02585) = 5.821e-13
The other 2 orderings add 2.067e-13.
Z = 1.001, so F = −kT ln Z = 0.0000 eV for the cell, or 0.00 meV/atom. The mean ΔE is 0.0001 eV, so S = ln Z + ⟨ΔE⟩/kT = 0.001 + 0.005 = 0.006 k for the cell, against ln 12 = 2.485 k for a random arrangement.

At 900 K, kT = 0.07756 eV. For F3, the 10 largest terms g exp(−ΔE/kT), with ΔE in eV for the cell of 48 atoms above its lowest ordering, and g the number of arrangements that an ordering stands for:
1 × exp(−0.0000/0.07756) = 1
1 × exp(−0.1975/0.07756) = 0.07833
1 × exp(−0.2249/0.07756) = 0.05501
1 × exp(−0.3559/0.07756) = 0.01016
1 × exp(−0.4274/0.07756) = 0.004043
1 × exp(−0.4644/0.07756) = 0.002509
1 × exp(−0.5900/0.07756) = 0.000497
1 × exp(−0.6050/0.07756) = 0.0004094
1 × exp(−0.7031/0.07756) = 0.0001156
1 × exp(−0.7283/0.07756) = 8.35e-05
The other 2 orderings add 8.937e-05.
Z = 1.151, so F = −kT ln Z = -0.0109 eV for the cell, or -0.23 meV/atom. The mean ΔE is 0.0305 eV, so S = ln Z + ⟨ΔE⟩/kT = 0.141 + 0.393 = 0.534 k for the cell, against ln 12 = 2.485 k for a random arrangement.

For F3 against temperature: the mean energy and the free energy of the arrangements (meV/atom above the lowest state, without vibrations), their entropy and heat capacity (k per atom), the lowest ordering's share, and the Warren–Cowley parameters of nearest shared sites (Sc-Y, Sc-Hg, Y-Hg), which are negative where unlike neighbours are commoner than by chance. Where the atoms' sizes differ much, that shell can miss the longer bonds, and since the parameters are normalised by the overall composition they can then pass their usual bounds. An ordering's symmetry copies count as arrangements here. A random arrangement's entropy is 0.052 k per atom.
100 K: E +4.0, F +4.0, S 0.000, C 0.000, lowest 100%, α 1.00 1.00 -1.00
200 K: E +4.0, F +4.0, S 0.000, C 0.000, lowest 100%, α 1.00 1.00 -1.00
300 K: E +4.0, F +4.0, S 0.000, C 0.001, lowest 100%, α 1.00 1.00 -1.00
450 K: E +4.1, F +4.0, S 0.001, C 0.006, lowest 99%, α 1.00 0.99 -0.99
600 K: E +4.2, F +4.0, S 0.004, C 0.013, lowest 97%, α 1.00 0.96 -0.96
750 K: E +4.4, F +3.9, S 0.007, C 0.019, lowest 92%, α 0.98 0.91 -0.91
900 K: E +4.7, F +3.8, S 0.011, C 0.024, lowest 87%, α 0.96 0.85 -0.87; 1.2% has left the framework
1050 K: E +5.0, F +3.6, S 0.015, C 0.027, lowest 81%, α 0.93 0.80 -0.82; 2.2% has left the framework
1200 K: E +5.4, F +3.4, S 0.019, C 0.029, lowest 75%, α 0.90 0.74 -0.78; 3.6% has left the framework
1500 K: E +6.1, F +2.9, S 0.025, C 0.029, lowest 64%, α 0.81 0.62 -0.72; 7.1% has left the framework
1800 K: E +6.9, F +2.1, S 0.030, C 0.028, lowest 55%, α 0.72 0.52 -0.68; 11% has left the framework

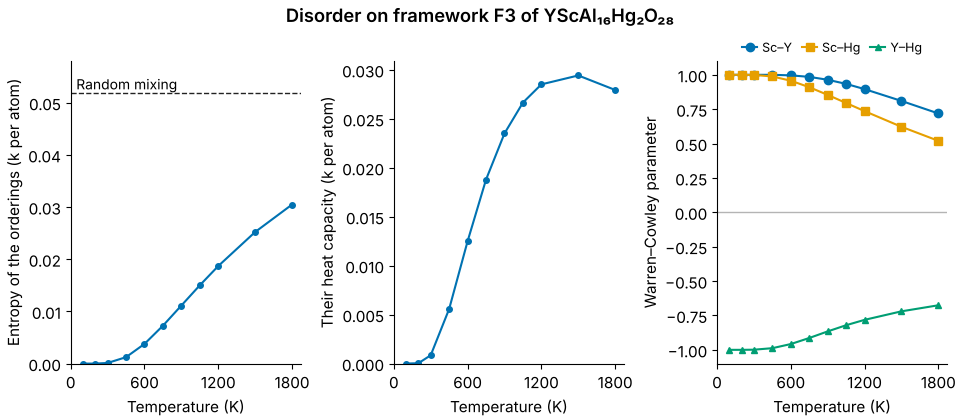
The orderings of framework F3 in equilibrium, without vibrations. Their entropy is 0.000 k per atom at 300 K and 0.011 at 900 K, against 0.052 for random mixing. A negative Warren–Cowley parameter means that unlike neighbours are commoner than by chance.

The lowest ordering of F3:
P1; a 7.282, b 7.360, c 9.927, α 76.9, β 87.2, γ 82.1
Y 0.982 0.758 0.517
Sc 0.076 0.254 0.521
Al 0.829 0.964 0.057
Al 0.444 0.101 0.026
Al 0.949 0.662 0.831
Al 0.338 0.544 0.796
Al 0.576 0.721 0.034
Al 0.202 0.841 0.071
Al 0.709 0.419 0.786
Al 0.081 0.284 0.831
Al 0.296 0.453 0.073
Al 0.933 0.555 0.235
Al 0.442 0.235 0.631
Al 0.810 0.040 0.788
Al 0.066 0.143 0.231
Al 0.716 0.350 0.056
Al 0.217 0.917 0.801
Al 0.588 0.831 0.633
Hg 0.550 0.087 0.328
Hg 0.372 0.673 0.392
O 0.492 0.270 0.135
O 0.683 0.865 0.465
O 0.783 0.815 0.920
O 0.000 0.896 0.710
O 0.608 0.906 0.124
O 0.119 0.527 0.717
O 0.169 0.670 0.923
O 0.247 0.025 0.151
O 0.366 0.640 0.134
O 0.546 0.533 0.923
O 0.349 0.263 0.469
O 0.386 0.919 0.936
O 0.768 0.653 0.701
O 0.895 0.421 0.916
O 0.991 0.781 0.161
O 0.955 0.511 0.417
O 0.282 0.317 0.933
O 0.503 0.419 0.695
O 0.107 0.383 0.188
O 0.885 0.268 0.706
O 0.674 0.173 0.920
O 0.737 0.530 0.147
O 0.034 0.065 0.411
O 0.035 0.032 0.927
O 0.234 0.160 0.715
O 0.856 0.145 0.151
O 0.371 0.783 0.700
O 0.619 0.046 0.677
Y has 6 O at 2.25–2.45 Å; Sc has 5 O at 2.02–2.26 Å; Al has 4 to 6 O at 1.73–2.13 Å (uncounted ones from 2.17); Hg has 3 O at 2.04–3.03 Å (uncounted ones from 2.65).
Volume 10.69 Å³/atom. Energy +4.0 meV/atom.

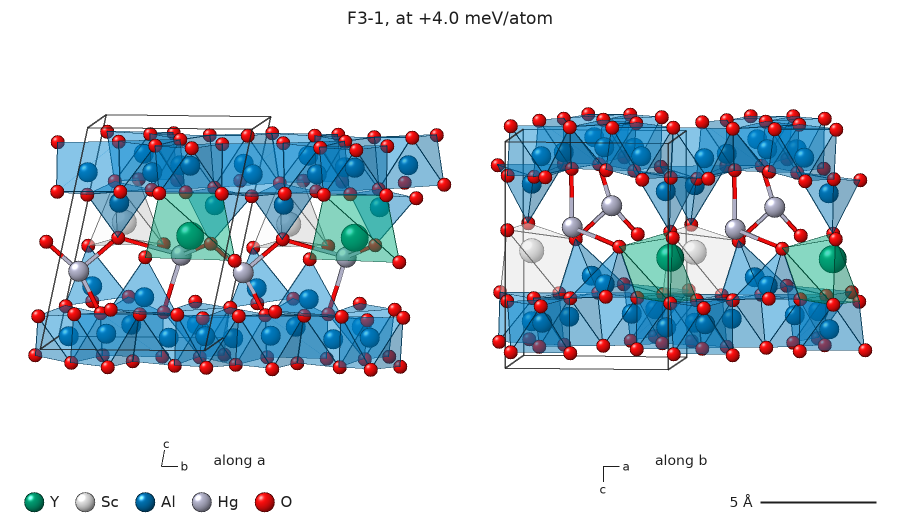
F3-1, at +4.0 meV/atom, seen along a (left) and along b (right), with its conventional cell outlined. Polyhedra are drawn round Y, Sc and Al.

The special quasirandom structure of F3, relaxed:
P1; a 7.310, b 7.321, c 9.935, α 77.3, β 86.4, γ 82.6
Y 0.076 0.256 0.516
Sc 0.964 0.764 0.517
Al 0.826 0.963 0.053
Al 0.443 0.098 0.026
Al 0.954 0.664 0.827
Al 0.339 0.545 0.800
Al 0.573 0.717 0.033
Al 0.199 0.836 0.064
Al 0.711 0.421 0.788
Al 0.083 0.286 0.832
Al 0.293 0.437 0.087
Al 0.924 0.562 0.237
Al 0.452 0.234 0.632
Al 0.815 0.040 0.787
Al 0.058 0.128 0.231
Al 0.714 0.349 0.056
Al 0.219 0.919 0.797
Al 0.595 0.829 0.635
Hg 0.556 0.078 0.330
Hg 0.355 0.683 0.400
O 0.491 0.265 0.138
O 0.694 0.859 0.468
O 0.784 0.816 0.917
O 0.004 0.900 0.702
O 0.605 0.904 0.123
O 0.123 0.526 0.719
O 0.167 0.680 0.919
O 0.243 0.022 0.147
O 0.360 0.636 0.133
O 0.551 0.533 0.923
O 0.373 0.258 0.467
O 0.387 0.918 0.934
O 0.777 0.653 0.698
O 0.895 0.424 0.917
O 0.987 0.782 0.154
O 0.947 0.542 0.416
O 0.279 0.320 0.939
O 0.507 0.420 0.698
O 0.100 0.373 0.205
O 0.886 0.270 0.709
O 0.673 0.173 0.922
O 0.733 0.530 0.149
O 0.026 0.037 0.408
O 0.033 0.035 0.922
O 0.242 0.162 0.716
O 0.851 0.144 0.149
O 0.378 0.782 0.701
O 0.627 0.046 0.677
Y has 5 O at 2.20–2.32 Å; Sc has 5 O at 2.06–2.32 Å; Al has 4 or 6 O at 1.73–2.13 Å; Hg has 3 or 6 O at 2.06–3.26 Å (uncounted ones from 2.62).
Volume 10.71 Å³/atom. Energy +16.3 meV/atom.

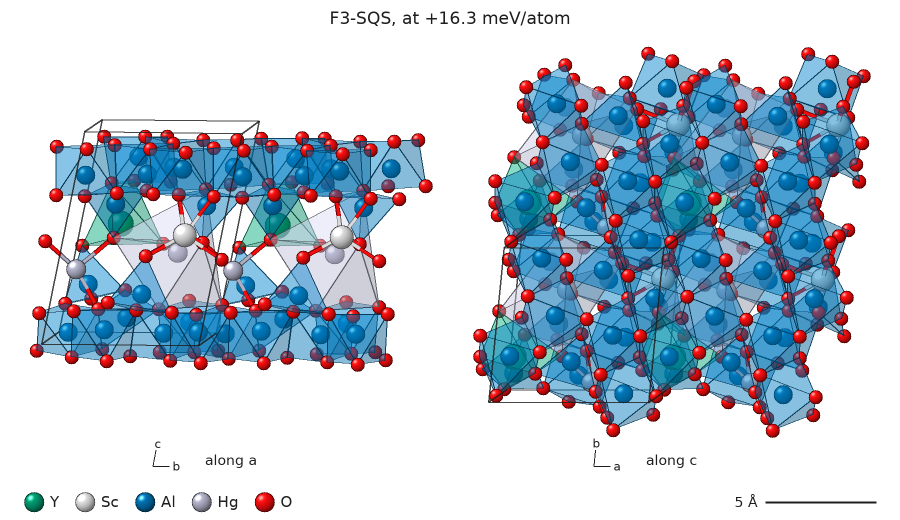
F3-SQS, at +16.3 meV/atom, seen along a (left) and along c (right), with its conventional cell outlined. Polyhedra are drawn round Y, Al and Hg where four to nine neighbours enclose it.

## Framework F4

Framework F4 was taken from state S3967. In its cell of 48 atoms, Sc and Y share sites, which gives 2 arrangements. With the shared sites taken as alike it has space group P1, and 1 symmetry operations map the cell on itself. Symmetry leaves 2 distinct ones, and all were relaxed.

At 300 K, kT = 0.02585 eV. For F4, the 2 largest terms g exp(−ΔE/kT), with ΔE in eV for the cell of 48 atoms above its lowest ordering, and g the number of arrangements that an ordering stands for:
1 × exp(−0.0000/0.02585) = 1
1 × exp(−0.2891/0.02585) = 1.391e-05
Z = 1, so F = −kT ln Z = 0.0000 eV for the cell, or 0.00 meV/atom. The mean ΔE is 0.0000 eV, so S = ln Z + ⟨ΔE⟩/kT = 0.000 + 0.000 = 0.000 k for the cell, against ln 2 = 0.693 k for a random arrangement.

At 900 K, kT = 0.07756 eV. For F4, the 2 largest terms g exp(−ΔE/kT), with ΔE in eV for the cell of 48 atoms above its lowest ordering, and g the number of arrangements that an ordering stands for:
1 × exp(−0.0000/0.07756) = 1
1 × exp(−0.2891/0.07756) = 0.02405
Z = 1.024, so F = −kT ln Z = -0.0018 eV for the cell, or -0.04 meV/atom. The mean ΔE is 0.0068 eV, so S = ln Z + ⟨ΔE⟩/kT = 0.024 + 0.088 = 0.111 k for the cell, against ln 2 = 0.693 k for a random arrangement.

For F4 against temperature: the mean energy and the free energy of the arrangements (meV/atom above the lowest state, without vibrations), their entropy and heat capacity (k per atom), the lowest ordering's share, and the Warren–Cowley parameters of nearest shared sites (Sc-Y), which are negative where unlike neighbours are commoner than by chance. Where the atoms' sizes differ much, that shell can miss the longer bonds, and since the parameters are normalised by the overall composition they can then pass their usual bounds. An ordering's symmetry copies count as arrangements here. A random arrangement's entropy is 0.014 k per atom.
100 K: E +143.9, F +143.9, S 0.000, C 0.000, lowest 100%, α -1.00
200 K: E +143.9, F +143.9, S 0.000, C 0.000, lowest 100%, α -1.00
300 K: E +143.9, F +143.9, S 0.000, C 0.000, lowest 100%, α -1.00
450 K: E +143.9, F +143.9, S 0.000, C 0.001, lowest 100%, α -1.00
600 K: E +143.9, F +143.9, S 0.001, C 0.002, lowest 100%, α -1.00
750 K: E +144.0, F +143.9, S 0.001, C 0.005, lowest 99%, α -1.00
900 K: E +144.1, F +143.9, S 0.002, C 0.007, lowest 98%, α -1.00
1050 K: E +144.2, F +143.8, S 0.003, C 0.008, lowest 96%, α -1.00
1200 K: E +144.3, F +143.8, S 0.005, C 0.009, lowest 94%, α -1.00
1500 K: E +144.5, F +143.7, S 0.007, C 0.009, lowest 90%, α -1.00
1800 K: E +144.7, F +143.5, S 0.008, C 0.008, lowest 87%, α -1.00

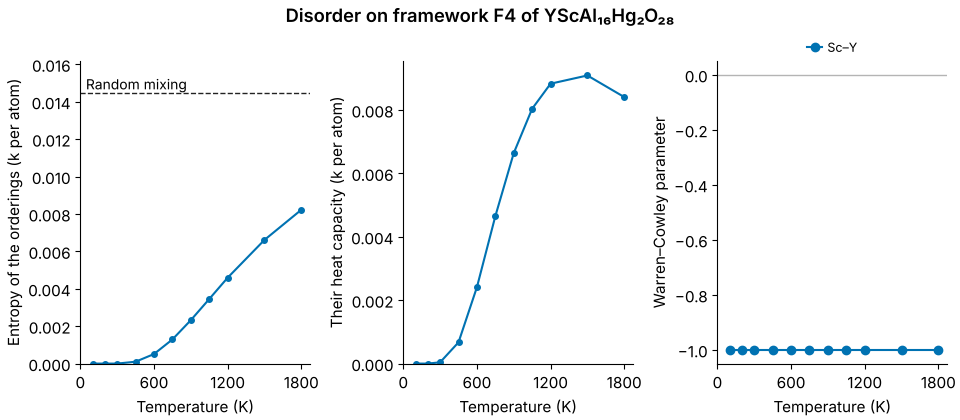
The orderings of framework F4 in equilibrium, without vibrations. Their entropy is 0.000 k per atom at 300 K and 0.002 at 900 K, against 0.014 for random mixing. A negative Warren–Cowley parameter means that unlike neighbours are commoner than by chance.

The lowest ordering of F4:
P1; a 7.695, b 8.027, c 11.055, α 82.3, β 70.6, γ 61.7
Y 0.874 0.074 0.066
Sc 0.442 0.468 0.496
Al 0.128 0.801 0.756
Al 0.838 0.724 0.296
Al 0.773 0.438 0.248
Al 0.279 0.031 0.852
Al 0.511 0.853 0.561
Al 0.013 0.431 0.956
Al 0.583 0.807 0.078
Al 0.176 0.215 0.644
Al 0.491 0.167 0.980
Al 0.962 0.485 0.491
Al 0.163 0.895 0.498
Al 0.522 0.540 0.015
Al 0.772 0.178 0.664
Al 0.174 0.756 0.284
Al 0.751 0.083 0.405
Al 0.357 0.468 0.853
Hg 0.757 0.657 0.768
Hg 0.306 0.165 0.266
O 0.661 0.914 0.412
O 0.096 0.271 0.827
O 0.584 0.307 0.039
O 0.099 0.944 0.874
O 0.330 0.693 0.394
O 0.198 0.406 0.550
O 0.117 0.595 0.822
O 0.648 0.294 0.318
O 0.966 0.935 0.657
O 0.273 0.028 0.521
O 0.743 0.603 0.958
O 0.397 0.708 0.141
O 0.691 0.961 0.026
O 0.915 0.309 0.622
O 0.070 0.591 0.346
O 0.443 0.616 0.880
O 0.242 0.379 0.994
O 0.016 0.977 0.389
O 0.571 0.239 0.809
O 0.760 0.691 0.588
O 0.643 0.214 0.552
O 0.400 0.992 0.968
O 0.966 0.863 0.204
O 0.918 0.319 0.098
O 0.368 0.699 0.622
O 0.793 0.501 0.392
O 0.410 0.015 0.690
O 0.729 0.675 0.192
Y has 5 O at 2.14–2.24 Å; Sc has 5 O at 1.98–2.21 Å; Al has 4 or 5 O at 1.70–2.09 Å; Hg has 2 or 7 O at 1.97–3.33 Å (uncounted ones from 2.47).
Volume 11.81 Å³/atom. Energy +143.9 meV/atom.

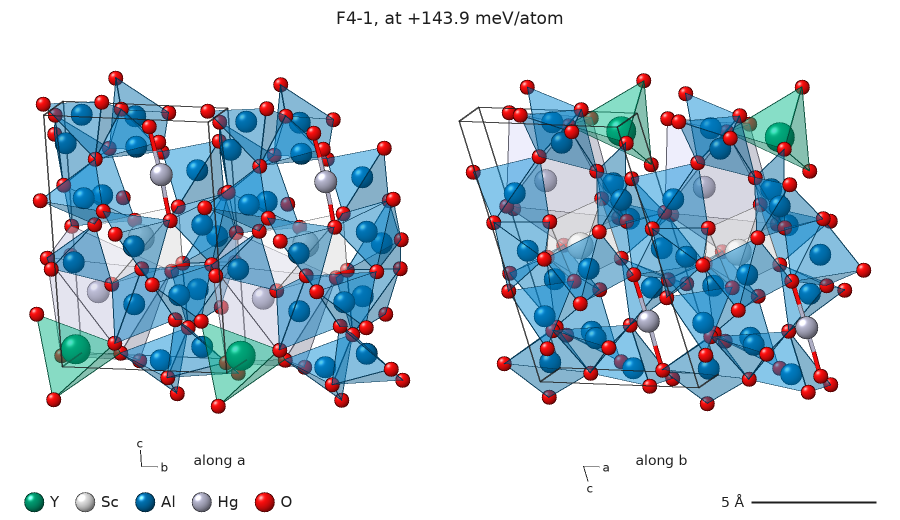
F4-1, at +143.9 meV/atom, seen along a (left) and along b (right), with its conventional cell outlined. Polyhedra are drawn round Y, Sc, Al and Hg where four to nine neighbours enclose it.

The special quasirandom structure of F4, relaxed:
P1; a 7.620, b 8.100, c 10.847, α 82.1, β 71.6, γ 63.1
Y 0.469 0.451 0.519
Sc 0.848 0.095 0.082
Al 0.108 0.827 0.779
Al 0.847 0.729 0.278
Al 0.809 0.406 0.238
Al 0.264 0.053 0.865
Al 0.508 0.870 0.559
Al 0.013 0.440 0.948
Al 0.594 0.797 0.078
Al 0.171 0.219 0.642
Al 0.441 0.176 0.044
Al 0.959 0.482 0.487
Al 0.173 0.877 0.514
Al 0.517 0.540 0.017
Al 0.772 0.176 0.645
Al 0.189 0.748 0.290
Al 0.788 0.049 0.375
Al 0.348 0.484 0.847
Hg 0.744 0.654 0.764
Hg 0.290 0.159 0.294
O 0.661 0.898 0.396
O 0.102 0.284 0.817
O 0.592 0.305 0.028
O 0.070 0.972 0.902
O 0.342 0.685 0.402
O 0.194 0.407 0.544
O 0.090 0.621 0.840
O 0.693 0.250 0.280
O 0.953 0.950 0.673
O 0.274 0.038 0.511
O 0.738 0.604 0.956
O 0.406 0.700 0.145
O 0.661 0.976 0.080
O 0.918 0.305 0.615
O 0.063 0.595 0.338
O 0.419 0.636 0.889
O 0.255 0.371 0.984
O 0.038 0.956 0.393
O 0.528 0.339 0.725
O 0.750 0.688 0.580
O 0.673 0.156 0.526
O 0.415 0.996 0.974
O 0.964 0.885 0.206
O 0.943 0.301 0.081
O 0.334 0.736 0.634
O 0.806 0.458 0.393
O 0.394 0.015 0.699
O 0.768 0.640 0.178
Y has 6 O at 2.14–2.52 Å; Sc has 6 O at 2.06–2.32 Å; Al has 4 or 5 O at 1.68–2.06 Å (uncounted ones from 2.10); Hg has 1 or 2 O at 1.96–2.41 Å (uncounted ones from 2.48).
Volume 11.80 Å³/atom. Energy +149.9 meV/atom.

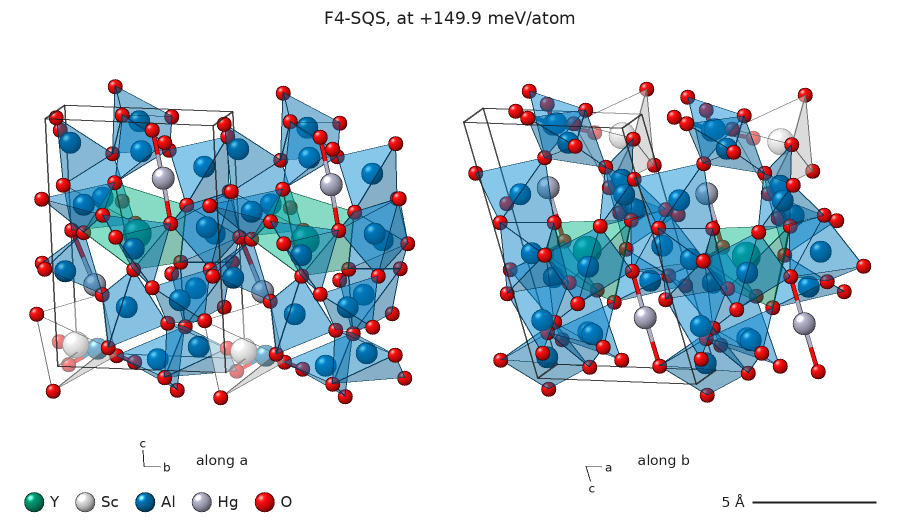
F4-SQS, at +149.9 meV/atom, seen along a (left) and along b (right), with its conventional cell outlined. Polyhedra are drawn round Y, Sc and Al where four to nine neighbours enclose it.

## Competing phases

232 phases of these elements were relaxed in the same potential. They are known or predicted structures, some with an element swapped. The lowest mixture of them with the composition YScAl16Hg2O28, by shares of the atoms, with formation energies in eV per atom:
0.0208 of Hg (P-1), -0.0103
0.7465 of Al2O3 (R-3c), -3.4591
0.0521 of Sc2O3 (Ia-3), -3.9356
0.1389 of Y3Al5O12 (Ia-3d), -3.7003
0.0417 of HgO (Pnma), -0.4291
The mixture's formation energy is -3.3193 and that of the lowest state of YScAl16Hg2O28 is -3.2200 eV per atom, so the crystal lies 99.3 meV/atom above the mixture at 0 K, without zero-point energy. At 0 K in this potential, YScAl16Hg2O28 is unstable against decomposition into Hg, Al2O3, Sc2O3, Y3Al5O12 and HgO. A competing phase that the list lacks would raise that height.

Other phases, with the space group that each started in, its formation energy in eV per atom and its height in meV per atom above that mixture's plane:
Hg (R-3m) -0.010, 0
HgO (P3221) -0.427, +2
HgO (P3121) -0.427, +2
Y3Sc2Al3O12 (Ia-3d) -3.815, +4
Sc3AlO6 (R-3) -3.810, +6
Hg (I4/mmm) 0.004, +15
Hg (P6/mmm) 0.006, +16
ScAlO3 (Pnma) -3.676, +22
YAlO3 (Pnma) -3.756, +25
Al2O3 (C2/m) -3.433, +26
ScAlO3 (P63/mmc) -3.671, +26
Al2O3 (Pna21) -3.430, +29
Sc2O3 (R-3c) -3.901, +34
ScAlO3 (P21/m) -3.656, +41
YAlO3 (Imma) -3.727, +54
YAlO3 (R-3c) -3.726, +55
Sc2O3 (C2/m) -3.867, +68
YSc3O6 (P21/m) -3.904, +74
Sc3AlO6 (Cmc21) -3.741, +76
Al4HgO7 (C2/c) -2.878, +76
YScO3 (Pnma) -3.938, +81
Y2HgO4 (C2/m) -2.967, +86
Y4Al2O9 (P21/c) -3.798, +90
YScO3 (P63cm) -3.919, +100
Y3AlO6 (Cmc21) -3.837, +104
Y3ScO6 (R-3) -3.954, +106
YScO3 (P63/mmc) -3.907, +112
YAlO3 (P63/mmc) -3.637, +143
Y2O3 (Ia-3) -3.956, +146
Y3AlO6 (R-3) -3.791, +151
Y2O3 (C2/m) -3.923, +180
Y2O3 (P21/m) -3.915, +187
Al5O8 (P63mc) -3.167, +191
Y2O3 (R-3c) -3.906, +196
YO2 (C2/m) -3.313, +247
YSc2O4 (Cmcm) -3.698, +518
YHg2O (P21/m) -1.829, +634
YHg8 (I4/mmm) -0.243, +765
O2 (C2/m) 0.000, +848
O2 (P41212) 0.000, +848
YHg7 (I4/mmm) -0.265, +867
YHgO (P4/nmm) -2.392, +888
YHg6 (P4/mmm) -0.294, +998
Y2HgO2 (I4/mmm) -2.788, +1147
YHg5 (Cmmm) -0.352, +1154
Y6Hg23 (Fm-3m) -0.404, +1463
AlHg4 (Im-3m) 0.047, +1530
Y2Hg7 (P-3m1) -0.419, +1586
ScO (Fm-3m) -3.109, +1599
YScO2 (R-3m) -3.205, +1607
YHg3 (P63/mmc) -0.527, +1726
YHg3 (Cmcm) -0.527, +1726
YHg3 (Fm-3m) -0.492, +1762
Y3Hg8 (R-3m) -0.523, +1934
Y3Hg7 (C2/m) -0.530, +2172
YHg2 (P-62m) -0.619, +2383
YHg2 (P6/mmm) -0.613, +2389
Y3Hg5 (Cmcm) -0.626, +2750
Y2Hg3 (Fdd2) -0.588, +3012
Y3Hg4 (R-3) -0.652, +3204
Sc3HgO (Pm-3m) -1.650, +3662
YScHg2 (Fm-3m) -0.619, +3774
YHg (Pm-3m) -0.668, +3830
Sc2O (I41/amd) -2.138, +3856
Y3HgO (Pm-3m) -1.595, +3967
Y3Al2Hg4 (C2/m) -0.606, +4032
Y5Hg4 (P63/mcm) -0.570, +4426
Sc5O2 (C2/c) -1.770, +4591
ScAlHg (P63mc) -0.514, +4804
YAlHg (P63mc) -0.629, +4828
Y3Hg2 (P4/mbm) -0.557, +4837
YAlHg (P63/mmc) -0.587, +4870
Sc3O (P63/mcm) -1.574, +5063
Y5Hg3 (P63/mcm) -0.497, +5122
Sc3AlO (Pm-3m) -1.537, +5248
YSc3Hg2 (Pmc21) -0.483, +5302
YScHg (Pnma) -0.512, +5342
Y2ScAlO (P4/mmm) -1.507, +5444
Y2Hg (Pnma) -0.518, +5475
Y3AlO (Pm-3m) -1.497, +5539
Y5Sc4Hg4 (I4/m) -0.462, +5632
Sc2AlHg (Fm-3m) -0.486, +5644
Sc4O (Cmce) -1.243, +5780
Y2AlHg (Fm-3m) -0.540, +5798
YSc3O (P21/c) -1.214, +5892
Y2Sc2O (P4/mmm) -1.244, +5946
Y3ScO (Pm-3m) -1.229, +6044
Sc9Al3O2 (P-3m1) -1.165, +6044
Y3Hg (Immm) -0.319, +6422
Sc6Al2O (Fm-3m) -0.950, +6495
Y6Al2O (Fm-3m) -0.884, +6839
ScAl3 (Pm-3m) -0.457, +7216
ScAl3 (R-3m) -0.431, +7242
YSc2Al9 (P4/mmm) -0.452, +7256
ScAl3 (P63/mmc) -0.409, +7265
ScAl2 (Fd-3m) -0.496, +7277
YSc3Al8 (R3m) -0.510, +7298
Y5Hg (P4/mmm) -0.191, +7298
ScAl2 (P6/mmm) -0.473, +7300
YAl3 (R-3m) -0.466, +7312
YAl3 (P63/mmc) -0.466, +7312
YScAl4 (F-43m) -0.526, +7316
YAl3 (P63/mmc) -0.461, +7317
ScAl2 (Cmmm) -0.452, +7321
Y3ScAl8 (R3m) -0.550, +7327
YAl4 (Imma) -0.364, +7333
YAl2 (Fd-3m) -0.577, +7335
YSc2Al6 (P6/mmm) -0.479, +7340
ScAl7 (Fm-3m) -0.178, +7347
Y3Al11 (Immm) -0.367, +7354
Y2ScAl6 (P6/mmm) -0.506, +7360
YAl2 (P6/mmm) -0.548, +7364
YAl5 (P6322) -0.275, +7369
Sc3Al5 (Pnma) -0.451, +7372
Al (Fm-3m) 0.000, +7376
Al (P63/mmc) 0.014, +7390
Sc2Al3 (Fdd2) -0.442, +7411
Al (P63/mmc) 0.035, +7411
Y3Al5 (Cmcm) -0.512, +7467
Al (Im-3m) 0.105, +7481
ScAl (Pbam) -0.469, +7503
ScAl (Pm-3m) -0.462, +7509
Y2Al3 (Fdd2) -0.510, +7509
ScAl (P4/mmm) -0.456, +7516
ScAl (Cmcm) -0.433, +7538
YSc5Al6 (Immm) -0.452, +7555
YSc4Al5 (P4/mmm) -0.458, +7555
Y3Al4 (Immm) -0.497, +7568
YSc3Al4 (P4/mmm) -0.448, +7575
YSc2Al3 (P4/mmm) -0.458, +7583
YScAl2 (P4/mmm) -0.458, +7618
Y2ScAl3 (P63/mmc) -0.487, +7623
Sc5Al4 (P63/mcm) -0.395, +7643
Y2ScAl3 (P4/mmm) -0.458, +7652
Y3ScAl4 (P4/mmm) -0.459, +7669
Y4ScAl5 (P4/mmm) -0.459, +7679
Y6Al7 (R-3m) -0.434, +7684
Y5ScAl6 (Immm) -0.453, +7692
YAl (Pbcm) -0.482, +7698
YAl (Cmcm) -0.477, +7703
Sc3Al2 (P42/mnm) -0.380, +7711
YAl (Cmcm) -0.467, +7712
Sc3Al2 (I4/mcm) -0.375, +7716
YAl (Pm-3m) -0.463, +7717
YSc5Al4 (P4/mmm) -0.368, +7764
Sc5Al3 (C2/m) -0.355, +7765
Sc5Al3 (P63/mcm) -0.347, +7774
Sc2Al (P63/mmc) -0.368, +7802
Sc2Al (Pnma) -0.368, +7802
Y16Al13 (P-62m) -0.422, +7841
Y5Al4 (C2/m) -0.421, +7849
Y2ScAl2 (P4/mbm) -0.403, +7854
YSc5Al3 (P63/mcm) -0.347, +7869
Sc7Al3 (Immm) -0.315, +7895
Y3Sc2Al3 (Immm) -0.369, +7908
Y3Al2 (I4/mcm) -0.413, +7928
Y3Al2 (P42/mnm) -0.401, +7940
Sc5Al2 (R-3m) -0.265, +7962
YScAl (Cmcm) -0.333, +7976
Sc3Al (P63/mmc) -0.273, +7996
Y5Al3 (I4/mcm) -0.378, +8003
YSc4Al2 (R-3m) -0.277, +8009
Sc3Al (Pm-3m) -0.242, +8027
Y5Al3 (P63/mcm) -0.350, +8031
Y5Sc4Al4 (I4/m) -0.296, +8065
Y5ScAl3 (P63/mcm) -0.326, +8076
Y2Al (Pnma) -0.350, +8098
Y2Al (P63/mmc) -0.328, +8120
YSc2Al (Immm) -0.253, +8121
Sc5Al (Cmmm) -0.140, +8229
Y2ScAl (Imm2) -0.242, +8236
Y3Al (Immm) -0.234, +8348
Y3Al (P63/mmc) -0.208, +8374
Sc8Al (I4/mmm) -0.056, +8379
Y3Al (Pm-3m) -0.193, +8389
Y6ScAl2 (C2/m) -0.187, +8393
Y4Al (I4/m) -0.174, +8489
Sc (P63/mmc) 0.000, +8567
Y5Al (P4/mmm) -0.136, +8580
Sc (Fm-3m) 0.056, +8624
YSc5 (Cm) 0.019, +8656
YSc11 (P6/mmm) 0.054, +8656
Sc (Im-3m) 0.091, +8658
YSc7 (Immm) 0.045, +8664
YSc3 (P63/mmc) 0.018, +8689
YSc2 (C2/m) 0.025, +8732
Y3Sc5 (Pmm2) 0.034, +8757
YSc (Pmma) 0.023, +8798
YSc (P-6m2) 0.052, +8828
Y3Sc2 (C2/c) 0.026, +8843
Y2Sc (C2/m) 0.022, +8867
Y5Sc4 (P63/mcm) 0.068, +8867
Y5Sc2 (C2/c) 0.021, +8886
Y3Sc (P63/mmc) 0.017, +8896
Y13Sc3 (Amm2) 0.020, +8926
Y5Sc (P-62m) 0.018, +8932
Y4Sc (I4/mmm) 0.056, +8957
Y (P63/mmc) 0.000, +8984
Y7Sc (Fm-3m) 0.055, +8987
Y8Sc (I4/mmm) 0.052, +8990
Y (R-3m) 0.010, +8994
Y (P63/mmc) 0.017, +9001
Y (Fm-3m) 0.040, +9024

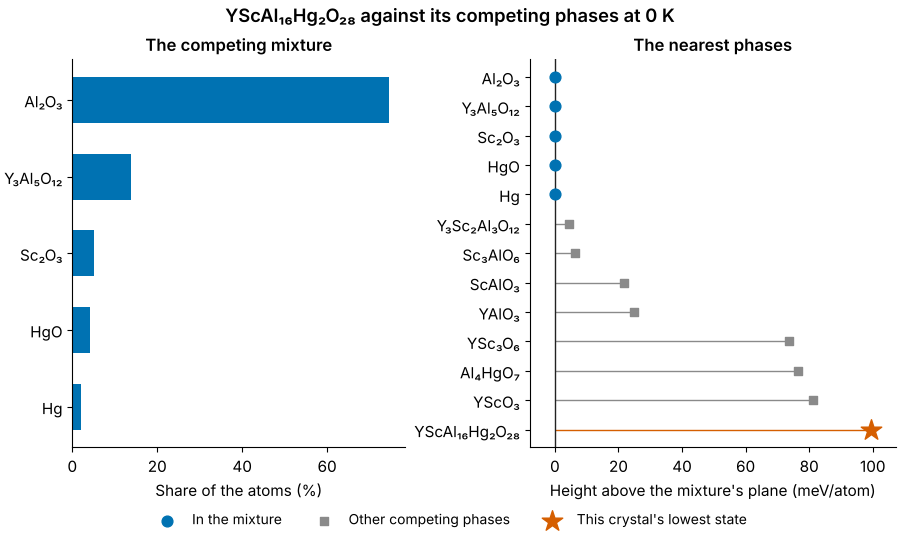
At 0 K the lowest state of YScAl16Hg2O28 lies 99.3 meV/atom above the lowest mixture of the competing phases that were tried, which by shares of the atoms is 75% Al2O3, 14% Y3Al5O12, 5.2% Sc2O3, 4.2% HgO and 2.1% Hg. On the right, the lowest form of each nearby phase is set against a plane through the mixture's energies.

## The polymorphs against temperature

A polymorph is one ordered structure, or one framework with all its orderings, and states of nearly the same structure count as one. Its free energy is its static energy, with the free energy of its own orderings if it has any, plus harmonic vibrations, which for a framework are interpolated between those of up to three orderings. The symmetry copies of a framework's lowest ordering don't count as entropy in it, though some may remain where its symmetry wasn't found. Polymorphs don't mix: at each temperature the crystal takes the one of lowest free energy. The harmonic estimate flatters floppy frameworks, above all when hot, and knows nothing of melting. Orderings are worked out for only a few frameworks at most, so any other polymorph has no entropy of mixing, and its free energy is an upper bound.

The polymorphs in order of free energy at 300 K, with the space group (at a tolerance of its own, so it can differ from the other tables') and the volume in Å³/atom of the lowest state, and the energy in meV per atom above the products: static, and then the free energy at 100, 300, 600 and 900 K:
F1, P1, 10.66: +99.3; +97.5, +95.3, +92.6, +103.0 (orderings of one framework)
F2, P1, 10.40: +101.2; +99.3, +97.4, +94.9, +105.6 (orderings of one framework)
S5, P1, 11.21: +103.4; +101.5, +99.4, +96.9, +107.6
F3, P1, 10.69: +103.4; +101.8, +99.9, +97.8, +108.8 (orderings of one framework)
S15, P1, 10.95: +107.1; +104.9, +102.7, +99.8, +110.2
S17, P1, 10.34: +107.2; +105.0, +102.9, +100.3, +110.9
S18, P1, 11.00: +107.2; +105.1, +103.0, +100.3, +110.8
S29, P1, 11.06: +108.5; +106.3, +103.2, +98.9, +108.0
S13, P1, 10.82: +106.4; +104.7, +103.2, +101.6, +113.2
S33, P1, 11.10: +109.2; +106.8, +103.3, +98.7, +107.3
S22, P1, 10.39: +107.6; +105.5, +103.8, +101.8, +113.0
S30, P1, 10.60: +108.7; +106.5, +104.3, +101.3, +111.6
S21, P1, 10.84: +107.5; +105.8, +104.3, +102.7, +114.3
S36, P1, 10.89: +109.8; +107.8, +105.4, +102.5, +112.8
S666, P1, 12.27: +137.6; +135.0, +130.4, +123.7, +130.4 (vibrations borrowed from the most alike state)

Would YScAl16Hg2O28 split into other compounds? At each temperature in K, its lowest polymorph, that polymorph's free energy in meV per atom above the products', so that it splits where this is positive, and the reaction:
0 (static): S1, +99.3; 6 YScAl16Hg2O28 → 6 Hg + 43 Al2O3 + 3 Sc2O3 + 2 Y3Al5O12 + 6 HgO
100: F1, +97.5; 6 YScAl16Hg2O28 → 6 Hg + 43 Al2O3 + 3 Sc2O3 + 2 Y3Al5O12 + 6 HgO
200: F1, +96.6; 6 YScAl16Hg2O28 → 6 Hg + 43 Al2O3 + 3 Sc2O3 + 2 Y3Al5O12 + 6 HgO
300: F1, +95.3; 6 YScAl16Hg2O28 → 6 Hg + 43 Al2O3 + 3 Sc2O3 + 2 Y3Al5O12 + 6 HgO
450: F1, +93.2; 6 YScAl16Hg2O28 → 6 Hg + 43 Al2O3 + 3 Sc2O3 + 2 Y3Al5O12 + 6 HgO
600: F1, +92.6; 6 YScAl16Hg2O28 → 43 Al2O3 + 3 Sc2O3 + 2 Y3Al5O12 + 6 HgO + 6 Hg (gas)
750: F1, +95.3; 6 YScAl16Hg2O28 → 43 Al2O3 + 3 Sc2O3 + 2 Y3Al5O12 + 3 O2 (gas) + 12 Hg (gas)
900: F1, +103.0; 6 YScAl16Hg2O28 → 43 Al2O3 + 3 Sc2O3 + 2 Y3Al5O12 + 3 O2 (gas) + 12 Hg (gas)

In this potential, at 100, 200, 300 and 450 K YScAl16Hg2O28 is unstable, and would split into Al2O3, Hg, HgO, Sc2O3 and Y3Al5O12; at 600 K it is unstable, and would split into Al2O3, HgO, Sc2O3, Y3Al5O12 and Hg gas; at 750 and 900 K it is unstable, and would split into Al2O3, Sc2O3, Y3Al5O12, Hg gas and O2 gas. The products are the lowest mixture of the competing phases at each temperature, as ordered harmonic solids or ideal gases at 1 bar. There are no liquids, so a temperature at which a gas appears is rough. They form no solid solutions, which flatters a hot crystal. Nothing here says how fast it would split. Hg and HgO had over 1% of imaginary modes in a small supercell, which were counted as real, so the products' free energy is rough.

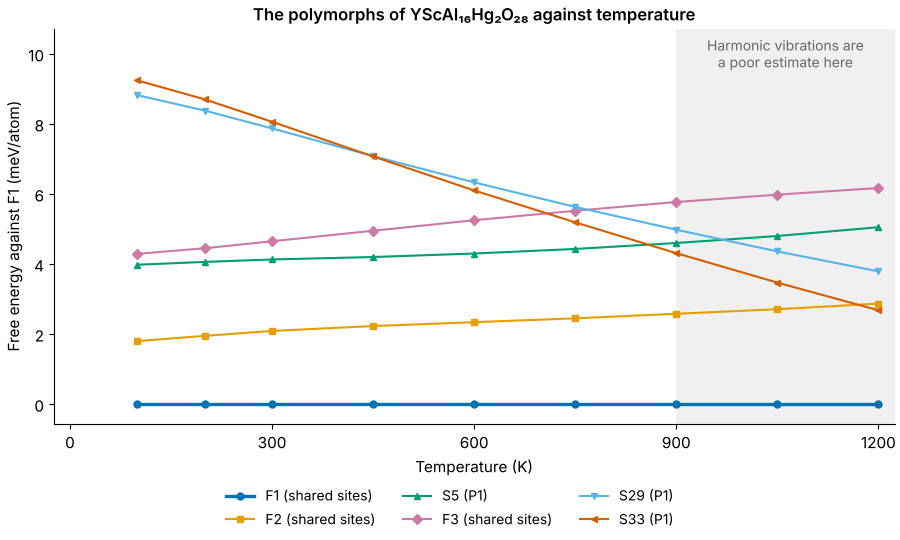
The free energies of the 6 polymorphs that come nearest to the lowest at some temperature up to 900 K, each with harmonic vibrations and any orderings of its own. The lowest is F1 from 100 to 900 K. The next is F2 at 300 K, 2.1 meV/atom higher, and F2 at 900 K, 2.6 meV/atom higher.

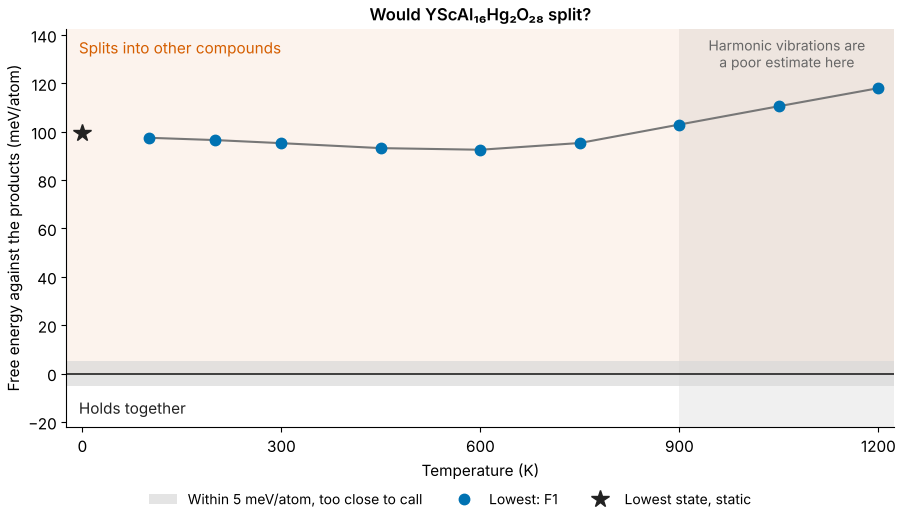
The free energy of the lowest polymorph against the lowest products at each temperature, in the learned potential with harmonic vibrations on both sides. It lies at +95.3 meV/atom at 300 K and +103.0 at 900 K. The products are Al2O3, Hg, HgO, Sc2O3 and Y3Al5O12 at 300 K, and Al2O3, Sc2O3, Y3Al5O12, Hg gas and O2 gas at 900 K. By 1200 K they are Al2O3, Sc3AlO6, Y3Al5O12, Hg gas and O2 gas. They form no solid solutions, and nothing is allowed to melt.
